# Growing a film: the amorphous limit and substrates: NaCr3Cl8O, polymorph F1

The nominal charges in NaCr3Cl8O are Na +1, Cr +3, Cl -1 and O -2.

Five copies of S1, of 104 atoms each, were melted in the learned potential at 2000 K, which is superheated and no melting point, and held there for 8 ps. Each liquid was relaxed as it stood, and also cooled from 1500 to 400 K at 34.4 K/ps and then relaxed.

To melt it, the crystal was expanded and heated in steps. The slowest element's mean square displacement in each step, as the median of the five, and then in each held liquid over its second half:
```
1200 K  0.34 Å²
1600 K  0.74 Å²
2000 K  6.05 Å²
in the liquids: 10.4 11.2 11.8 16.2 17.7 Å²
```

Energies in meV/atom at 0 K. Strongest Bragg peak (S1 has 0.94; above 0.5 not counted as a glass). Share of the nominal anions bonded to another one.
```
melt  quench   E - E(S1)  V/V(S1)  Bragg peak  paired anions
   1  at once     +172.0     1.18        0.19           0.00
   2  at once     +152.4     1.14        0.18           0.00
   3  at once     +177.7     1.22        0.17           0.03
   4  at once     +182.6     1.18        0.16           0.00
   5  at once     +159.0     1.13        0.13           0.03
   1  cooled       +89.5     1.28        0.18           0.00
   2  cooled      +116.7     1.20        0.29           0.00
   3  cooled      +120.1     1.20        0.22           0.00
   4  cooled      +135.6     1.30        0.17           0.00
   5  cooled      +109.4     1.26        0.22           0.03
at once: 5 glasses, lowest +152.4, mean +168.7, standard deviation 12.7
cooled: 5 glasses, lowest +89.5, mean +114.3, standard deviation 16.8
```

The samples are small and were cooled in picoseconds, so a real amorphous film would lie lower, and the limit is an upper bound. The standard deviation is between melts, and leaves out the error of the potential. Only lattices were compared, with nothing calculated of the interface or of reactions at it. Matches in large cells often arise by chance.

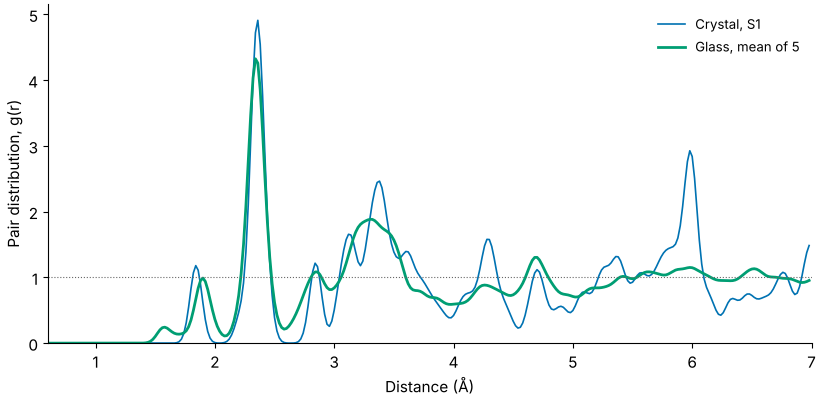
The pair distribution of all atoms in S1 and in the cooled glasses, broadened by 0.05 Å.

Each close polymorph's matches follow. Planes are indexed in the conventional cell on the first line, and a positive strain stretches the film.

```
F1: P-1, a b c 5.989 6.013 15.310, angles 101.3 91.8 95.7, from DFT, at this ordering's positions with shared sites taken as one
substrate  face        film plane  cells, film:substrate  area (Å²)  film's strains (%)
MgO        (0 0 1)     (1 0 0)                      1:10       87.6  -1.40 -1.55
InP        (0 0 1)     (1 0 0)                       1:5       86.6  -1.97 -2.12
BaF2       (0 0 1)     (1 0 0)                       1:5       95.0  +2.68 +2.52
substrates that match: 3 of 29
```

```
F2: P1, a b c 6.016 8.264 11.671, angles 80.3 88.9 70.1, from DFT, at this ordering's positions with shared sites taken as one
substrate  face        film plane  cells, film:substrate  area (Å²)  film's strains (%)
MgO        (0 0 1)     (0 1 0)                       1:8       70.1  +1.74 -1.83
InP        (0 0 1)     (0 1 0)                       1:4       69.3  +1.15 -2.40
MgF2       (1 1 0)     (0 1 1)                       1:4       78.8  +2.55 -0.65
TiO2       (1 1 0)     (0 1 1)                       1:4       76.5  +1.58 -2.57
BaF2       (0 0 1)     (0 1 -1)                      1:5       95.0  +2.51 +2.09
substrates that match: 5 of 29
```

```
F3-3: P1, a b c 5.928 8.252 11.703, angles 79.3 89.5 71.8, from DFT
substrate  face        film plane  cells, film:substrate  area (Å²)  film's strains (%)
InP        (0 0 1)     (0 1 0)                       1:4       69.3  +0.71 -0.81
MgO        (0 0 1)     (0 1 0)                       1:8       70.1  +1.30 -0.24
TiO2       (1 1 0)     (0 1 1)                       1:4       76.5  +2.64 -1.54
Au         (1 1 1)     (0 1 -1)                     1:12       87.5  -0.75 -2.74
BaF2       (1 1 1)     (1 1 0)                       1:6       98.8  +2.37 -1.76
Cu         (1 1 1)     (1 1 0)                      1:18       98.8  +2.39 -1.74
substrates that match: 6 of 29
```

```
S34: P-1, a b c 6.064 6.112 15.136, angles 81.0 89.0 78.7, from DFT
substrate  face        film plane  cells, film:substrate  area (Å²)  film's strains (%)
SiC        (0 0 0 1)   (1 0 -1)                     1:12       98.2  +1.74 -1.43
MgO        (1 1 1)     (0 1 0)                      1:12       91.1  +1.83 -2.55
AlN        (0 0 0 1)   (1 0 -1)                     1:12      100.0  +2.65 -0.55
LiF        (0 0 1)     (1 0 1)                      1:13      102.8  +2.90 +1.15
substrates that match: 4 of 29
```

```
F3: P1, a b c 5.999 6.956 13.265, angles 86.6 81.9 80.9, from DFT, at this ordering's positions with shared sites taken as one
substrate  face        film plane  cells, film:substrate  area (Å²)  film's strains (%)
MgO        (0 0 1)     (0 1 -1)                     1:10       87.6  -1.27 -1.68
InP        (0 0 1)     (0 1 -1)                      1:5       86.6  -1.84 -2.25
TiO2       (1 1 0)     (1 0 0)                       1:5       95.6  +2.80 +0.99
BaF2       (0 0 1)     (0 1 -1)                      1:5       95.0  +2.81 +2.39
substrates that match: 4 of 29
```

```
F3-1: P-1, a b c 5.854 8.023 12.429, angles 81.0 87.6 68.9, from DFT
substrate  face        film plane  cells, film:substrate  area (Å²)  film's strains (%)
InP        (1 1 0)     (0 1 0)                       1:3       73.5  +2.73 -1.57
Au         (1 1 1)     (0 0 1)                      2:12       87.5  +0.76 -0.91
MgO        (0 0 1)     (0 0 1)                      2:10       87.6  +1.16 -1.12
SiC        (0 0 0 1)   (1 0 0)                      1:12       98.2  +1.95 -2.21
AlN        (0 0 0 1)   (1 0 0)                      1:12      100.0  +2.87 -1.34
substrates that match: 5 of 29
```

```
S22: P1, a b c 5.857 5.934 15.648, angles 93.2 98.7 93.7, from DFT
substrate  face        film plane  cells, film:substrate  area (Å²)  film's strains (%)
MgO        (1 1 1)     (0 1 0)                      1:12       91.1  +2.33 -1.76
substrates that match: 1 of 29
```

```
S29: P1, a b c 5.851 6.483 14.365, angles 91.7 98.1 93.5, from DFT
substrate  face        film plane  cells, film:substrate  area (Å²)  film's strains (%)
MgO        (1 1 1)     (0 1 -1)                     1:12       91.1  +2.31 -1.20
Cu         (1 1 1)     (1 0 0)                      1:17       93.3  +2.75 -2.43
TiO2       (1 1 0)     (1 0 -1)                      1:5       95.6  +2.82 -2.43
substrates that match: 3 of 29
```

Those substrates' conventional cells, in Å, as relaxed in r²SCAN+rVV10:
```
MgO      Fm-3m     4.187 4.187 4.187
InP      F-43m     5.887 5.887 5.887
BaF2     Fm-3m     6.166 6.166 6.166
MgF2     P4_2/mnm  4.595 4.595 3.030
TiO2     P4_2/mnm  4.583 4.583 2.951
Au       Fm-3m     4.103 4.103 4.103
Cu       Fm-3m     3.561 3.561 3.561
SiC      P6_3mc    3.074 3.074 10.063
AlN      P6_3mc    3.101 3.101 4.969
LiF      Fm-3m     3.977 3.977 3.977
```
